# The electronic structure of KRbV3AgO9, state by state (part 1 of 2)

The nominal charges in KRbV3AgO9 are K +1, Rb +1, V +5, Ag +1 and O -2. A search with a learned interatomic potential found its low states, of which a few were chosen to stand for the rest. The states were relaxed in DFT (VASP 6.6.1, r²SCAN+rVV10, PAW, a cutoff of 600 eV, no spin-orbit coupling and no U), keeping their symmetry. They were picked by the potential's energies, as the lowest states of the close polymorphs and of some unlike ones, with samples of the orderings, so some low states are left out. The relaxations used a coarser k-mesh than the final energies and bands. A structure is given by its space group, its conventional cell in Å and degrees, and one atom of each site, with its Wyckoff position and fractional coordinates. Wave vectors and meshes refer to the primitive cell that was calculated, which isn't always the one printed. An atom's neighbours are those within 1.2 times the distance of its nearest, with each distance scaled by the two atoms' covalent radii, and any within the sum of those radii.

F1-1, one ordering of polymorph F1, has 60 atoms in the cell that was calculated.
Its relaxation, from the learned potential's structure, with the volume in Å³/atom, the pressure in GPa, the largest force in eV/Å and the energy in meV/atom above the last step's:
15.933 -1.15 0.169 +1.80
15.617 -0.42 0.188 +1.21
15.617 -0.42 0.188 +1.22
15.931 -1.21 0.226 +1.90
15.557 +0.03 0.203 +0.99
15.639 +0.28 0.137 +0.44
15.686 -0.14 0.089 +0.29
15.600 +0.05 0.051 +0.06
15.633 +0.04 0.022 0.00
Relaxed:
C2/c; a 17.125, b 10.344, c 11.157, α 90.0, β 108.3, γ 90.0
K 4e 0.500 0.556 0.750
K 4e 0.500 0.162 0.750
Rb 8f 0.660 0.055 0.415
V 8f 0.391 0.652 0.433
V 8f 0.769 0.163 0.732
V 8f 0.437 0.819 0.903
Ag 8f 0.824 0.853 0.584
O 8f 0.885 0.009 0.496
O 8f 0.763 0.015 0.679
O 8f 0.441 0.967 0.853
O 8f 0.294 0.735 0.392
O 8f 0.373 0.725 0.773
O 8f 0.462 0.748 0.552
O 8f 0.420 0.640 0.306
O 8f 0.734 0.171 0.855
O 8f 0.602 0.818 0.480
Rb has 8 O at 2.83–3.03 Å; K has 6 or 8 O at 2.62–2.94 Å; V has 4 O at 1.64–1.80 Å; Ag has 6 O at 2.31–2.54 Å.
By those neighbours, the Rb polyhedra share edges with one another and form isolated groups; the K polyhedra share edges with one another and form isolated groups; the V polyhedra share corners with one another and form chains; the Ag polyhedra share edges with one another and form isolated groups. All the bonds between cations and anions together form a three-dimensional network.

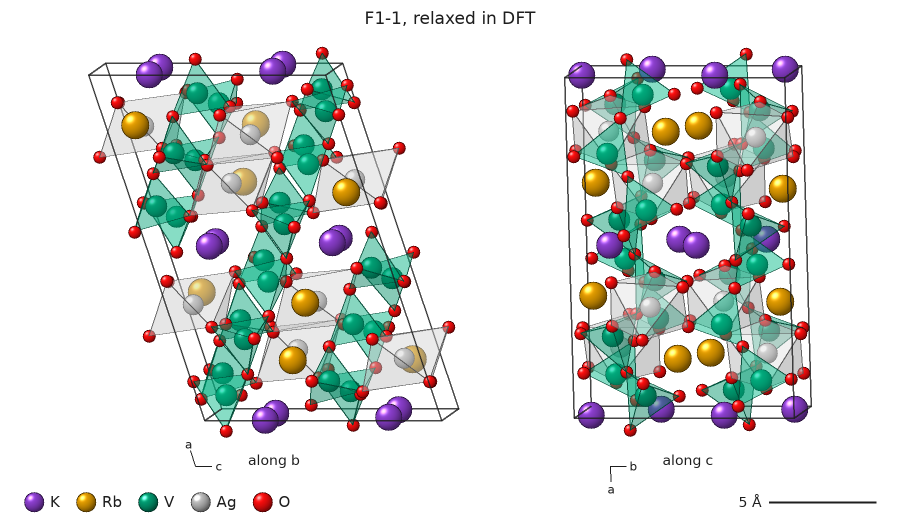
F1-1, relaxed in DFT, seen along b (left) and along c (right), with its conventional cell outlined. Polyhedra are drawn round V and Ag, and the bonds of K and Rb are left out.

Volume 15.63 Å³/atom. Energy 0.0 meV/atom above DFT's lowest, where the learned potential had 0.0 above its own lowest of these.
On the final k-mesh, 3×3×2, the largest force is 0.021 eV/Å.
The gap is 2.15 eV, and direct to within 0.005 eV.
The valence top lies at k = (-0.333, 0.333, 0.000) in the calculated cell's axes, and is 65% Ag d, 23% O p and 9% V d. Its inverse masses along x, y and z are 0.02, 0.09 and -0.09 per electron mass.
The conduction bottom lies at k = (0.000, 0.000, 0.000) in the calculated cell's axes, and is 82% V d and 13% O p. Its inverse masses along x, y and z are 0.16, 0.17 and 0.30 per electron mass.
The relaxation and the bands in r²SCAN+rVV10 took 136.17 CPU core-hours.
In our DFT code, on that code's own k-mesh, r²SCAN without rVV10 gives a gap of 2.16 eV and the hybrid with 26.7% exact exchange 4.42 eV. That share is 1/ε∞, with ε∞ = 3.75 from r²SCAN's linear response for this state. Adding the shift gives 4.42 eV.
The bands nearest the valence top, in eV from it:
Γ: -0.57 -0.53 -0.41 -0.37 -0.10 -0.07 -0.04 0.00 2.15 2.24 2.30 2.37 2.42 2.43 2.46 2.52
C: -0.55 -0.54 -0.41 -0.39 -0.11 -0.08 -0.02 0.00 2.23 2.24 2.31 2.34 2.36 2.40 2.52 2.53
C_2: -0.55 -0.54 -0.41 -0.39 -0.11 -0.08 -0.02 0.00 2.23 2.24 2.31 2.34 2.36 2.40 2.52 2.53
Y_2: -0.56 -0.54 -0.41 -0.38 -0.09 -0.05 -0.04 0.00 2.22 2.27 2.30 2.31 2.36 2.40 2.50 2.53
M_2: -0.49 -0.49 -0.48 -0.48 -0.06 -0.06 -0.01 -0.01 2.20 2.20 2.32 2.32 2.40 2.40 2.47 2.47
D: -0.49 -0.49 -0.48 -0.48 -0.09 -0.09 0.00 0.00 2.23 2.23 2.32 2.32 2.42 2.42 2.46 2.46
D_2: -0.49 -0.49 -0.48 -0.48 -0.09 -0.09 0.00 0.00 2.23 2.23 2.32 2.32 2.42 2.42 2.46 2.46
A: -0.49 -0.49 -0.48 -0.48 -0.05 -0.05 -0.03 -0.03 2.23 2.23 2.33 2.33 2.39 2.39 2.51 2.51
L_2: -0.49 -0.49 -0.48 -0.48 -0.10 -0.08 -0.01 0.00 2.23 2.25 2.31 2.35 2.37 2.38 2.53 2.54
V_2: -0.55 -0.54 -0.41 -0.40 -0.11 -0.10 -0.02 -0.01 2.21 2.23 2.32 2.38 2.41 2.42 2.45 2.49
0.2 of the way from Γ to C: -0.56 -0.53 -0.41 -0.38 -0.10 -0.07 -0.03 -0.01 2.16 2.25 2.30 2.37 2.40 2.44 2.46 2.52
0.4 of the way from Γ to C: -0.56 -0.53 -0.41 -0.39 -0.11 -0.08 -0.02 -0.01 2.17 2.25 2.30 2.37 2.39 2.44 2.48 2.52
0.6 of the way from Γ to C: -0.55 -0.53 -0.41 -0.40 -0.11 -0.09 -0.01 -0.01 2.19 2.25 2.31 2.37 2.37 2.42 2.51 2.52
0.8 of the way from Γ to C: -0.55 -0.54 -0.40 -0.40 -0.11 -0.10 -0.02 -0.01 2.21 2.24 2.31 2.36 2.37 2.40 2.53 2.53
0.2 of the way from C_2 to Y_2: -0.55 -0.54 -0.41 -0.39 -0.11 -0.07 -0.03 0.00 2.23 2.25 2.31 2.33 2.36 2.40 2.51 2.53
0.4 of the way from C_2 to Y_2: -0.55 -0.54 -0.41 -0.39 -0.10 -0.06 -0.03 0.00 2.23 2.25 2.31 2.32 2.36 2.40 2.50 2.53
0.6 of the way from C_2 to Y_2: -0.55 -0.54 -0.41 -0.39 -0.10 -0.05 -0.04 0.00 2.22 2.26 2.30 2.31 2.36 2.40 2.50 2.53
0.8 of the way from C_2 to Y_2: -0.56 -0.54 -0.41 -0.38 -0.10 -0.05 -0.04 0.00 2.22 2.27 2.30 2.31 2.36 2.40 2.50 2.53
0.2 of the way from Y_2 to Γ: -0.56 -0.54 -0.41 -0.38 -0.10 -0.05 -0.04 0.00 2.21 2.27 2.30 2.31 2.37 2.42 2.45 2.55
0.4 of the way from Y_2 to Γ: -0.56 -0.54 -0.41 -0.38 -0.10 -0.05 -0.04 0.00 2.19 2.26 2.31 2.31 2.39 2.39 2.48 2.53
0.6 of the way from Y_2 to Γ: -0.56 -0.53 -0.41 -0.38 -0.10 -0.06 -0.04 0.00 2.17 2.25 2.32 2.34 2.35 2.43 2.48 2.54
0.8 of the way from Y_2 to Γ: -0.56 -0.53 -0.41 -0.38 -0.10 -0.07 -0.04 0.00 2.16 2.25 2.31 2.35 2.39 2.44 2.46 2.53
0.2 of the way from Γ to M_2: -0.56 -0.53 -0.41 -0.38 -0.09 -0.07 -0.04 0.00 2.16 2.24 2.31 2.36 2.41 2.42 2.47 2.52
0.4 of the way from Γ to M_2: -0.55 -0.53 -0.43 -0.40 -0.09 -0.06 -0.03 -0.01 2.17 2.22 2.33 2.34 2.39 2.43 2.46 2.53
0.6 of the way from Γ to M_2: -0.54 -0.52 -0.45 -0.43 -0.08 -0.04 -0.04 -0.01 2.18 2.22 2.32 2.36 2.37 2.44 2.44 2.53
0.8 of the way from Γ to M_2: -0.52 -0.50 -0.47 -0.46 -0.07 -0.04 -0.02 -0.01 2.19 2.21 2.31 2.34 2.38 2.42 2.45 2.50
0.2 of the way from M_2 to D: -0.49 -0.49 -0.48 -0.48 -0.06 -0.06 -0.01 -0.01 2.21 2.21 2.32 2.32 2.41 2.41 2.47 2.47
0.4 of the way from M_2 to D: -0.49 -0.49 -0.48 -0.48 -0.07 -0.07 0.00 0.00 2.21 2.21 2.32 2.32 2.41 2.41 2.46 2.46
0.6 of the way from M_2 to D: -0.49 -0.49 -0.48 -0.48 -0.07 -0.07 0.00 0.00 2.22 2.22 2.31 2.31 2.42 2.42 2.46 2.46
0.8 of the way from M_2 to D: -0.49 -0.49 -0.48 -0.48 -0.08 -0.08 0.00 0.00 2.23 2.23 2.31 2.31 2.42 2.42 2.46 2.46
0.2 of the way from D_2 to A: -0.49 -0.49 -0.48 -0.48 -0.09 -0.09 -0.01 -0.01 2.24 2.24 2.32 2.32 2.40 2.40 2.48 2.48
0.4 of the way from D_2 to A: -0.49 -0.49 -0.48 -0.48 -0.08 -0.08 -0.01 -0.01 2.24 2.24 2.34 2.34 2.37 2.37 2.50 2.50
0.6 of the way from D_2 to A: -0.49 -0.49 -0.48 -0.48 -0.07 -0.07 -0.02 -0.02 2.23 2.23 2.34 2.34 2.37 2.37 2.50 2.50
0.8 of the way from D_2 to A: -0.49 -0.49 -0.48 -0.48 -0.06 -0.06 -0.03 -0.03 2.23 2.23 2.33 2.33 2.38 2.38 2.51 2.51
0.2 of the way from A to Γ: -0.51 -0.50 -0.47 -0.45 -0.06 -0.05 -0.05 -0.02 2.21 2.24 2.33 2.34 2.37 2.41 2.48 2.55
0.4 of the way from A to Γ: -0.53 -0.52 -0.45 -0.42 -0.07 -0.06 -0.04 -0.01 2.19 2.25 2.34 2.34 2.36 2.43 2.45 2.55
0.6 of the way from A to Γ: -0.55 -0.53 -0.43 -0.40 -0.08 -0.07 -0.04 0.00 2.17 2.25 2.32 2.35 2.39 2.43 2.44 2.54
0.8 of the way from A to Γ: -0.56 -0.53 -0.41 -0.38 -0.09 -0.07 -0.04 0.00 2.16 2.24 2.30 2.36 2.41 2.42 2.45 2.53
0.2 of the way from L_2 to Γ: -0.51 -0.50 -0.47 -0.46 -0.09 -0.08 -0.01 0.00 2.22 2.24 2.32 2.36 2.36 2.39 2.51 2.56
0.4 of the way from L_2 to Γ: -0.53 -0.52 -0.45 -0.43 -0.09 -0.08 -0.01 -0.01 2.19 2.24 2.33 2.36 2.37 2.42 2.48 2.55
0.6 of the way from L_2 to Γ: -0.55 -0.53 -0.43 -0.40 -0.09 -0.07 -0.03 -0.01 2.17 2.24 2.32 2.36 2.39 2.43 2.47 2.53
0.8 of the way from L_2 to Γ: -0.56 -0.53 -0.41 -0.38 -0.10 -0.07 -0.03 0.00 2.16 2.24 2.30 2.37 2.41 2.43 2.46 2.52
0.2 of the way from Γ to V_2: -0.56 -0.53 -0.41 -0.38 -0.10 -0.07 -0.04 0.00 2.16 2.25 2.30 2.36 2.41 2.43 2.46 2.53
0.4 of the way from Γ to V_2: -0.56 -0.53 -0.41 -0.38 -0.10 -0.07 -0.03 -0.01 2.17 2.25 2.31 2.35 2.40 2.43 2.46 2.54
0.6 of the way from Γ to V_2: -0.56 -0.53 -0.41 -0.39 -0.11 -0.08 -0.02 -0.01 2.18 2.25 2.32 2.36 2.39 2.43 2.45 2.54
0.8 of the way from Γ to V_2: -0.55 -0.54 -0.41 -0.39 -0.11 -0.09 -0.02 -0.01 2.20 2.24 2.32 2.38 2.39 2.42 2.45 2.51
The density of states per eV and atom, smeared by 0.1 eV, against the energy in eV from the valence top. An orbital's share counts only what lies in the atoms' spheres. Energies with no states are left out. Columns: total, O p, K d, V d, Rb d, Ag d.
-5.6: 0.01 0.01 0.00 0.00 0.00 0.00
-5.4: 0.50 0.28 0.00 0.13 0.00 0.00
-5.2: 1.28 0.72 0.00 0.29 0.00 0.00
-5.0: 0.52 0.28 0.00 0.11 0.00 0.00
-4.8: 0.60 0.30 0.00 0.11 0.00 0.01
-4.6: 1.01 0.50 0.00 0.19 0.00 0.03
-4.4: 1.14 0.57 0.00 0.21 0.00 0.04
-4.2: 1.04 0.52 0.00 0.18 0.00 0.05
-4.0: 1.05 0.54 0.00 0.17 0.00 0.05
-3.8: 1.12 0.60 0.00 0.17 0.00 0.04
-3.6: 1.03 0.56 0.00 0.14 0.00 0.04
-3.4: 0.93 0.51 0.00 0.11 0.00 0.04
-3.2: 0.81 0.46 0.00 0.07 0.00 0.03
-3.0: 0.91 0.54 0.00 0.07 0.00 0.04
-2.8: 0.89 0.54 0.00 0.05 0.00 0.04
-2.6: 0.83 0.51 0.00 0.04 0.00 0.04
-2.4: 0.72 0.45 0.00 0.03 0.00 0.05
-2.2: 0.92 0.56 0.00 0.03 0.00 0.09
-2.0: 0.92 0.57 0.00 0.02 0.00 0.09
-1.8: 0.88 0.56 0.00 0.02 0.00 0.08
-1.6: 0.78 0.50 0.00 0.01 0.00 0.07
-1.4: 0.61 0.18 0.00 0.01 0.00 0.31
-1.2: 0.80 0.17 0.00 0.02 0.00 0.50
-1.0: 0.57 0.14 0.00 0.01 0.00 0.34
-0.8: 0.15 0.04 0.00 0.00 0.00 0.09
-0.6: 0.27 0.05 0.00 0.02 0.00 0.17
-0.4: 0.36 0.07 0.00 0.03 0.00 0.23
-0.2: 0.20 0.04 0.00 0.02 0.00 0.12
0.0: 0.45 0.09 0.00 0.04 0.00 0.27
0.2: 0.03 0.01 0.00 0.00 0.00 0.02
2.0: 0.03 0.00 0.00 0.02 0.00 0.00
2.2: 0.41 0.06 0.00 0.27 0.00 0.00
2.4: 0.73 0.12 0.00 0.48 0.00 0.01
2.6: 0.61 0.09 0.00 0.41 0.00 0.01
2.8: 0.44 0.07 0.00 0.30 0.00 0.00
3.0: 0.85 0.14 0.00 0.56 0.00 0.01
3.2: 0.79 0.14 0.00 0.53 0.00 0.01
3.4: 0.23 0.04 0.00 0.15 0.00 0.00
3.6: 0.41 0.08 0.00 0.27 0.00 0.00
3.8: 0.58 0.10 0.00 0.37 0.00 0.00
4.0: 0.55 0.09 0.00 0.33 0.00 0.00
4.2: 0.47 0.08 0.00 0.27 0.00 0.00
4.4: 0.36 0.06 0.00 0.18 0.00 0.00
4.6: 0.50 0.09 0.00 0.25 0.00 0.00
4.8: 0.51 0.10 0.00 0.26 0.00 0.00
5.0: 0.76 0.17 0.00 0.40 0.00 0.00
5.2: 1.27 0.31 0.00 0.67 0.00 0.01
5.4: 0.55 0.14 0.00 0.28 0.00 0.00
5.6: 0.09 0.02 0.00 0.03 0.00 0.00
5.8: 0.13 0.03 0.00 0.02 0.00 0.00
6.0: 0.08 0.02 0.00 0.01 0.00 0.00
6.2: 0.09 0.02 0.00 0.01 0.00 0.00
6.4: 0.10 0.02 0.00 0.01 0.00 0.00
6.6: 0.15 0.03 0.00 0.01 0.00 0.00
6.8: 0.22 0.04 0.00 0.01 0.00 0.00
7.0: 0.16 0.03 0.00 0.01 0.00 0.00
7.2: 0.12 0.02 0.00 0.00 0.00 0.00
7.4: 0.19 0.03 0.01 0.01 0.01 0.00
7.6: 0.24 0.03 0.01 0.01 0.01 0.00
7.8: 0.25 0.03 0.01 0.01 0.02 0.00
8.0: 0.27 0.03 0.01 0.01 0.03 0.00
8.2: 0.42 0.05 0.03 0.02 0.04 0.00
8.4: 0.51 0.05 0.05 0.02 0.06 0.00
8.6: 0.56 0.05 0.07 0.02 0.07 0.00
8.8: 0.54 0.05 0.07 0.02 0.07 0.00
9.0: 0.43 0.04 0.05 0.01 0.06 0.00
9.2: 0.44 0.04 0.06 0.01 0.06 0.00
9.4: 0.40 0.03 0.06 0.01 0.05 0.00
9.6: 0.36 0.03 0.06 0.01 0.04 0.00
9.8: 0.43 0.03 0.07 0.01 0.06 0.00
10.0: 0.43 0.03 0.07 0.01 0.06 0.00
10.2: 0.42 0.03 0.07 0.01 0.06 0.00
10.4: 0.49 0.04 0.10 0.01 0.07 0.00
10.6: 0.49 0.04 0.10 0.01 0.08 0.00
10.8: 0.48 0.04 0.11 0.01 0.08 0.00
11.0: 0.47 0.04 0.09 0.01 0.09 0.00
11.2: 0.50 0.04 0.09 0.01 0.09 0.00
11.4: 0.53 0.05 0.11 0.01 0.08 0.00
11.6: 0.46 0.04 0.10 0.01 0.06 0.00
11.8: 0.41 0.04 0.09 0.01 0.04 0.00

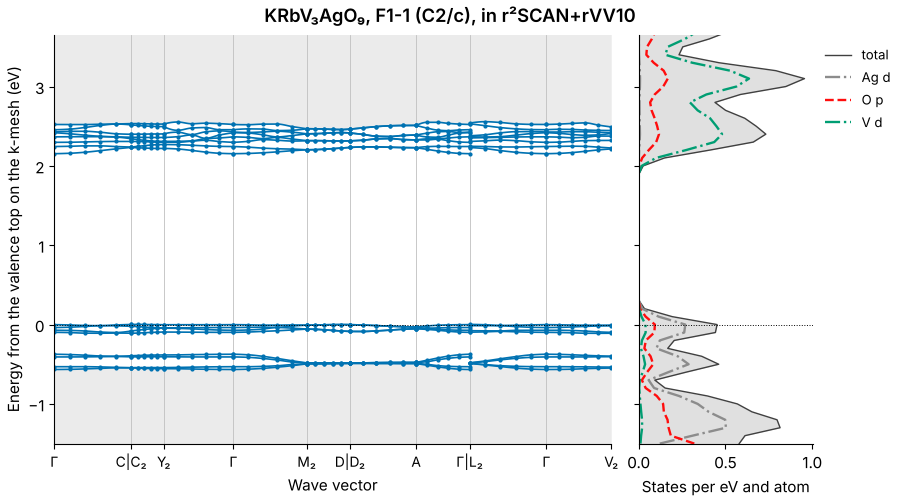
Bands and density of states of F1-1, in its cell of 60 atoms. The gap is 2.15 eV and direct to within 0.005 eV. The valence top lies at k = (-0.33, 0.33, 0.00) in the calculated cell's axes with most weight on Ag d, and the conduction bottom at Γ with most on V d. Dots are calculated levels and lines join them in order of energy; only 16 bands round the valence top were kept, and any others lie in the grey areas.

F1-11, an ordering of polymorph F1, has 60 atoms in the cell that was calculated.
Its relaxation, from the learned potential's structure, with the volume in Å³/atom, the pressure in GPa, the largest force in eV/Å and the energy in meV/atom above the last step's:
15.950 -1.12 0.273 +1.77
15.633 -0.42 0.282 +1.22
15.554 +0.07 0.344 +1.83
15.668 +0.40 0.218 +0.76
15.668 +0.39 0.220 +0.76
15.356 +1.06 0.209 +1.52
15.698 -0.34 0.228 +0.86
15.696 -0.25 0.069 +0.14
15.605 +0.09 0.079 +0.14
15.653 0.00 0.030 0.00
Relaxed:
C2; a 17.245, b 10.375, c 11.081, α 90.0, β 108.7, γ 90.0
K 4c 0.659 0.011 0.169
K 4c 0.175 0.111 0.164
Rb 4c 0.666 0.721 0.671
Rb 2b 0.500 0.119 0.500
Rb 2a 0.500 0.228 0.000
V 4c 0.558 0.821 0.348
V 4c 0.602 0.999 0.819
V 4c 0.395 0.346 0.680
V 4c 0.774 0.832 0.992
V 4c 0.937 0.006 0.151
V 4c 0.725 0.001 0.518
Ag 4c 0.664 0.319 0.663
Ag 2b 0.500 0.516 0.500
Ag 2a 0.500 0.804 0.000
O 4c 0.555 0.679 0.410
O 4c 0.603 0.146 0.766
O 4c 0.460 0.901 0.310
O 4c 0.372 0.921 0.532
O 4c 0.587 0.808 0.220
O 4c 0.236 0.004 0.599
O 4c 0.400 0.198 0.731
O 4c 0.274 0.188 0.934
O 4c 0.430 0.655 0.096
O 4c 0.719 0.147 0.573
O 4c 0.793 0.909 0.647
O 4c 0.873 0.907 0.025
O 4c 0.704 0.931 0.871
O 4c 0.461 0.444 0.806
O 4c 0.425 0.350 0.551
O 4c 0.748 0.825 0.123
O 4c 0.560 0.994 0.933
O 4c 0.096 0.996 0.725
Rb has 8 O at 2.78–3.11 Å; K has 6 or 8 O at 2.60–3.00 Å; V has 4 O at 1.63–1.80 Å; Ag has 6 O at 2.31–2.53 Å.
By those neighbours, the Rb polyhedra share edges with one another and form isolated groups; the K polyhedra share edges with one another and form isolated groups; the V polyhedra share corners with one another and form chains; the Ag polyhedra share edges with one another and form isolated groups. All the bonds between cations and anions together form a three-dimensional network.

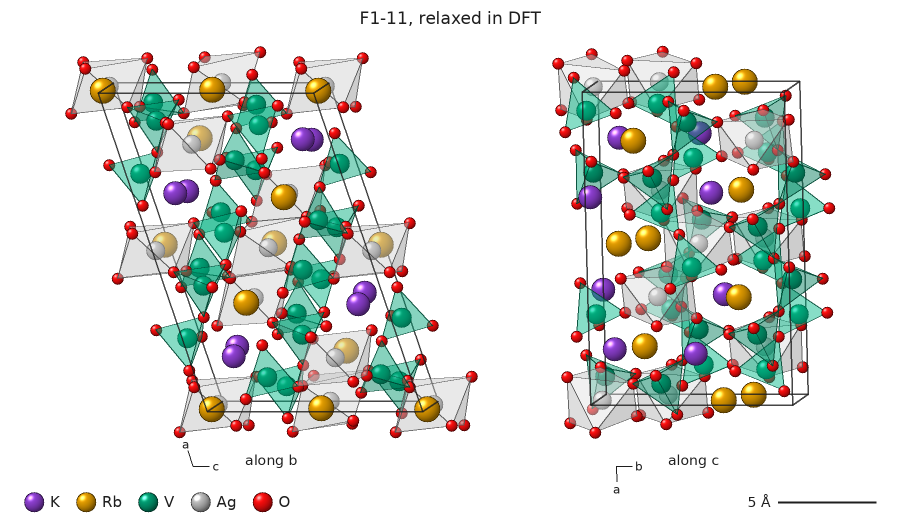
F1-11, relaxed in DFT, seen along b (left) and along c (right), with its conventional cell outlined. Polyhedra are drawn round V and Ag, and the bonds of K and Rb are left out.

Volume 15.65 Å³/atom. Energy +2.6 meV/atom above DFT's lowest, where the learned potential had +2.0 above its own lowest of these.
On the final k-mesh, 3×3×2, the largest force is 0.031 eV/Å.
The gap is 2.08 eV, and the smallest direct one 2.10 eV.
The valence top lies at k = (-0.333, 0.333, 0.500) in the calculated cell's axes, and is 65% Ag d, 21% O p and 10% V d. Its inverse masses along x, y and z are 0.03, 0.02 and 0.07 per electron mass.
The conduction bottom lies at k = (0.000, 0.000, 0.000) in the calculated cell's axes, and is 82% V d and 13% O p. Its inverse masses along x, y and z are 0.14, 0.15 and 0.36 per electron mass.
The relaxation and the bands in r²SCAN+rVV10 took 262.75 CPU core-hours.
In our DFT code, on that code's own k-mesh, r²SCAN without rVV10 gives a gap of 2.09 eV and the hybrid with 26.7% exact exchange 4.32 eV. That share is 1/ε∞, with ε∞ = 3.75 from r²SCAN's linear response for F1-1. Adding the shift gives 4.32 eV.
The density of states per eV and atom, smeared by 0.1 eV, against the energy in eV from the valence top. An orbital's share counts only what lies in the atoms' spheres. Energies with no states are left out. Columns: total, O p, V d, Ag d.
-5.6: 0.03 0.02 0.01 0.00
-5.4: 0.81 0.46 0.20 0.00
-5.2: 1.14 0.65 0.25 0.00
-5.0: 0.44 0.23 0.09 0.00
-4.8: 0.70 0.35 0.13 0.01
-4.6: 1.10 0.55 0.21 0.03
-4.4: 1.10 0.55 0.21 0.04
-4.2: 1.03 0.52 0.18 0.05
-4.0: 1.10 0.57 0.18 0.04
-3.8: 1.08 0.58 0.16 0.04
-3.6: 1.03 0.56 0.13 0.05
-3.4: 0.90 0.50 0.10 0.04
-3.2: 0.91 0.52 0.07 0.04
-3.0: 0.85 0.51 0.06 0.03
-2.8: 0.83 0.51 0.05 0.03
-2.6: 0.82 0.51 0.05 0.04
-2.4: 0.66 0.41 0.03 0.05
-2.2: 0.97 0.60 0.03 0.10
-2.0: 1.02 0.63 0.02 0.12
-1.8: 0.89 0.56 0.02 0.09
-1.6: 0.60 0.36 0.01 0.09
-1.4: 0.70 0.15 0.02 0.43
-1.2: 0.88 0.21 0.02 0.53
-1.0: 0.35 0.10 0.01 0.20
-0.8: 0.06 0.02 0.00 0.03
-0.6: 0.25 0.05 0.02 0.16
-0.4: 0.56 0.11 0.04 0.34
-0.2: 0.35 0.07 0.03 0.21
0.0: 0.14 0.03 0.01 0.09
0.2: 0.02 0.00 0.00 0.01
2.0: 0.08 0.01 0.06 0.00
2.2: 0.58 0.09 0.38 0.00
2.4: 0.71 0.11 0.47 0.01
2.6: 0.54 0.08 0.37 0.00
2.8: 0.56 0.09 0.37 0.00
3.0: 0.90 0.16 0.60 0.01
3.2: 0.58 0.11 0.39 0.01
3.4: 0.21 0.04 0.14 0.00
3.6: 0.49 0.09 0.32 0.00
3.8: 0.56 0.10 0.35 0.00
4.0: 0.57 0.10 0.34 0.00
4.2: 0.41 0.07 0.22 0.00
4.4: 0.41 0.07 0.20 0.00
4.6: 0.57 0.11 0.29 0.00
4.8: 0.46 0.10 0.24 0.00
5.0: 0.97 0.23 0.51 0.00
5.2: 1.15 0.28 0.60 0.01
5.4: 0.30 0.08 0.15 0.00
5.6: 0.11 0.03 0.03 0.00
5.8: 0.13 0.03 0.02 0.00
6.0: 0.07 0.02 0.01 0.00

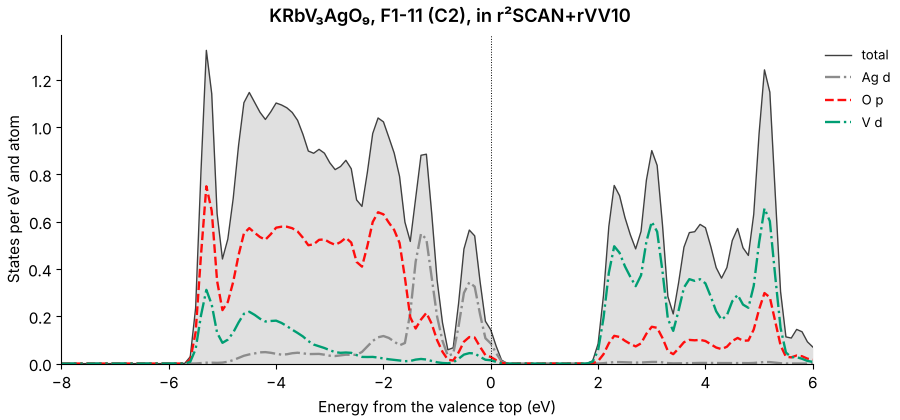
Density of states of F1-11, smeared by 0.1 eV. The gap on the k-mesh is 2.08 eV. The valence top has most weight on Ag d, and the conduction bottom on V d. No bands along a path were calculated for this cell of 60 atoms.

F1-28, an ordering of polymorph F1, has 60 atoms in the cell that was calculated.
Its relaxation, from the learned potential's structure, with the volume in Å³/atom, the pressure in GPa, the largest force in eV/Å and the energy in meV/atom above the last step's:
15.954 -1.15 0.230 +1.73
15.637 -0.47 0.235 +1.14
15.538 -0.03 0.305 +1.86
15.624 +0.50 0.223 +0.54
15.714 -0.16 0.136 +0.26
15.714 -0.14 0.136 +0.26
15.401 +0.56 0.165 +1.13
15.714 -0.14 0.136 +0.26
15.401 +0.57 0.163 +1.13
15.628 -0.06 0.328 +0.76
15.628 +0.20 0.086 +0.02
15.667 -0.11 0.062 +0.10
15.667 -0.07 0.022 0.00
Relaxed:
P1; a 10.002, b 10.077, c 11.187, α 74.2, β 73.7, γ 61.7
K 0.933 0.070 0.250
K 0.738 0.624 0.090
K 0.394 0.260 0.415
K 0.978 0.680 0.423
Rb 0.042 0.948 0.749
Rb 0.355 0.649 0.247
Rb 0.296 0.391 0.919
Rb 0.601 0.710 0.575
V 0.048 0.736 0.069
V 0.938 0.603 0.774
V 0.278 0.599 0.601
V 0.078 0.383 0.235
V 0.392 0.061 0.729
V 0.255 0.953 0.428
V 0.597 0.936 0.259
V 0.397 0.730 0.896
V 0.743 0.391 0.406
V 0.609 0.259 0.093
V 0.938 0.275 0.941
V 0.724 0.071 0.569
Ag 0.665 0.349 0.752
Ag 0.669 0.980 0.912
Ag 0.312 0.019 0.075
Ag 0.023 0.318 0.591
O 0.897 0.862 0.006
O 0.793 0.755 0.827
O 0.435 0.476 0.658
O 0.224 0.240 0.172
O 0.039 0.554 0.118
O 0.113 0.628 0.727
O 0.968 0.445 0.903
O 0.220 0.709 0.951
O 0.059 0.795 0.188
O 0.897 0.566 0.657
O 0.909 0.243 0.815
O 0.449 0.765 0.006
O 0.245 0.208 0.673
O 0.115 0.098 0.493
O 0.741 0.781 0.308
O 0.535 0.575 0.842
O 0.364 0.889 0.768
O 0.434 0.973 0.387
O 0.285 0.781 0.542
O 0.559 0.030 0.605
O 0.421 0.094 0.854
O 0.214 0.941 0.300
O 0.259 0.535 0.490
O 0.743 0.110 0.696
O 0.603 0.551 0.356
O 0.445 0.398 0.141
O 0.084 0.126 0.997
O 0.881 0.929 0.516
O 0.690 0.234 0.444
O 0.769 0.307 0.062
O 0.642 0.098 0.219
O 0.906 0.352 0.278
O 0.787 0.410 0.530
O 0.599 0.216 0.964
O 0.554 0.912 0.136
O 0.114 0.405 0.361
Rb has 6 to 10 O at 2.72–3.28 Å; K has 6 or 8 O at 2.62–3.15 Å; V has 4 O at 1.63–1.81 Å; Ag has 6 O at 2.29–2.53 Å.
By those neighbours, the Rb polyhedra share corners and edges with one another and form chains; the K polyhedra share edges with one another and form chains; the V polyhedra share corners with one another and form chains; the Ag polyhedra share edges with one another and form isolated groups. All the bonds between cations and anions together form a three-dimensional network.

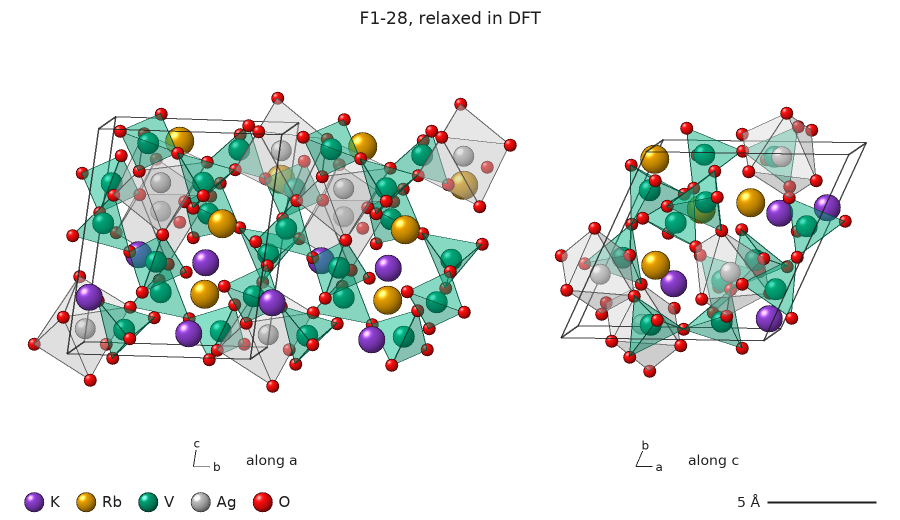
F1-28, relaxed in DFT, seen along a (left) and along c (right), with its conventional cell outlined. Polyhedra are drawn round V and Ag, and the bonds of K and Rb are left out.

Volume 15.67 Å³/atom. Energy +5.2 meV/atom above DFT's lowest, where the learned potential had +4.4 above its own lowest of these.
On the final k-mesh, 3×3×2, the largest force is 0.024 eV/Å.
The gap is 2.13 eV, and the smallest direct one 2.14 eV.
The valence top lies at k = (0.333, 0.333, 0.500) in the calculated cell's axes, and is 65% Ag d, 23% O p and 9% V d. Its inverse masses along x, y and z are 0.12, 0.10 and -0.01 per electron mass.
The conduction bottom lies at k = (0.000, 0.000, 0.000) in the calculated cell's axes, and is 82% V d and 13% O p. Its inverse masses along x, y and z are 0.13, 0.13 and 0.36 per electron mass.
The relaxation and the bands in r²SCAN+rVV10 took 5708 s on 60 CPU cores (AMD EPYC), not counting earlier runs of it.
In our DFT code, on that code's own k-mesh, r²SCAN without rVV10 gives a gap of 2.13 eV and the hybrid with 26.7% exact exchange 4.39 eV. That share is 1/ε∞, with ε∞ = 3.75 from r²SCAN's linear response for F1-1. Adding the shift gives 4.39 eV.
The density of states per eV and atom, smeared by 0.1 eV, against the energy in eV from the valence top. An orbital's share counts only what lies in the atoms' spheres. Energies with no states are left out. Columns: total, O p, V d, Ag d.
-5.4: 0.33 0.18 0.08 0.00
-5.2: 1.38 0.78 0.32 0.00
-5.0: 0.57 0.31 0.11 0.00
-4.8: 0.57 0.28 0.11 0.01
-4.6: 1.00 0.50 0.19 0.03
-4.4: 1.11 0.55 0.21 0.04
-4.2: 1.08 0.55 0.19 0.05
-4.0: 1.12 0.58 0.19 0.05
-3.8: 1.12 0.60 0.17 0.04
-3.6: 0.93 0.51 0.12 0.04
-3.4: 0.92 0.51 0.11 0.04
-3.2: 0.92 0.52 0.08 0.04
-3.0: 0.85 0.50 0.06 0.03
-2.8: 0.87 0.54 0.05 0.03
-2.6: 0.84 0.52 0.05 0.04
-2.4: 0.72 0.45 0.03 0.05
-2.2: 0.89 0.54 0.03 0.09
-2.0: 0.96 0.59 0.02 0.10
-1.8: 0.90 0.57 0.02 0.09
-1.6: 0.62 0.40 0.01 0.07
-1.4: 0.70 0.28 0.01 0.27
-1.2: 0.83 0.18 0.02 0.52
-1.0: 0.59 0.15 0.01 0.35
-0.8: 0.17 0.05 0.00 0.10
-0.6: 0.16 0.03 0.01 0.10
-0.4: 0.45 0.08 0.03 0.28
-0.2: 0.40 0.08 0.04 0.24
0.0: 0.30 0.06 0.03 0.18
0.2: 0.02 0.00 0.00 0.01
2.0: 0.04 0.00 0.03 0.00
2.2: 0.35 0.05 0.23 0.00
2.4: 0.78 0.12 0.51 0.01
2.6: 0.55 0.09 0.37 0.01
2.8: 0.47 0.07 0.32 0.00
3.0: 0.84 0.14 0.56 0.01
3.2: 0.82 0.15 0.55 0.01
3.4: 0.23 0.04 0.16 0.00
3.6: 0.41 0.08 0.27 0.00
3.8: 0.58 0.10 0.37 0.00
4.0: 0.55 0.09 0.33 0.00
4.2: 0.45 0.08 0.26 0.00
4.4: 0.41 0.07 0.21 0.00
4.6: 0.52 0.10 0.26 0.00
4.8: 0.47 0.10 0.24 0.00
5.0: 0.81 0.19 0.42 0.00
5.2: 1.16 0.28 0.61 0.01
5.4: 0.57 0.14 0.29 0.00
5.6: 0.10 0.03 0.04 0.00
5.8: 0.12 0.03 0.02 0.00
6.0: 0.10 0.02 0.01 0.00
6.2: 0.08 0.02 0.01 0.00

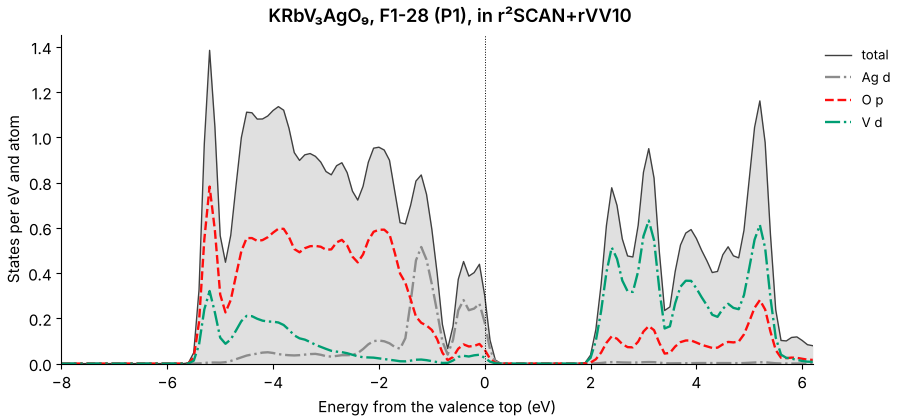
Density of states of F1-28, smeared by 0.1 eV. The gap on the k-mesh is 2.13 eV. The valence top has most weight on Ag d, and the conduction bottom on V d. No bands along a path were calculated for this cell of 60 atoms.

F1-3, an ordering of polymorph F1, has 60 atoms in the cell that was calculated.
Its relaxation, from the learned potential's structure, with the volume in Å³/atom, the pressure in GPa, the largest force in eV/Å and the energy in meV/atom above the last step's:
15.937 -1.15 0.173 +1.74
15.620 -0.49 0.197 +1.16
15.494 +0.11 0.351 +2.25
15.649 +0.33 0.210 +0.47
15.693 -0.09 0.123 +0.17
15.655 -0.15 0.083 +0.10
15.655 -0.14 0.078 +0.09
15.344 +0.63 0.102 +1.13
15.639 -0.10 0.170 +0.45
15.637 +0.03 0.050 -0.01
15.623 +0.06 0.035 0.00
Relaxed:
P1; a 10.022, b 10.035, c 11.124, α 74.3, β 74.2, γ 62.1
K 0.056 0.943 0.747
K 0.611 0.726 0.583
K 0.326 0.007 0.087
K 0.008 0.326 0.583
Rb 0.952 0.064 0.250
Rb 0.717 0.610 0.082
Rb 0.268 0.378 0.915
Rb 0.387 0.278 0.420
V 0.060 0.735 0.060
V 0.928 0.622 0.760
V 0.273 0.600 0.602
V 0.051 0.412 0.238
V 0.408 0.051 0.736
V 0.281 0.924 0.436
V 0.619 0.933 0.269
V 0.399 0.715 0.895
V 0.710 0.405 0.407
V 0.600 0.273 0.100
V 0.929 0.276 0.926
V 0.736 0.058 0.569
Ag 0.640 0.342 0.753
Ag 0.341 0.642 0.249
Ag 0.694 0.988 0.917
Ag 0.991 0.698 0.412
O 0.917 0.887 0.004
O 0.787 0.769 0.822
O 0.415 0.443 0.654
O 0.194 0.259 0.188
O 0.021 0.568 0.106
O 0.107 0.638 0.725
O 0.952 0.451 0.876
O 0.223 0.694 0.934
O 0.100 0.766 0.182
O 0.892 0.607 0.630
O 0.894 0.228 0.812
O 0.429 0.738 0.025
O 0.259 0.202 0.688
O 0.134 0.072 0.488
O 0.768 0.792 0.329
O 0.544 0.568 0.837
O 0.372 0.883 0.776
O 0.451 0.958 0.389
O 0.314 0.764 0.565
O 0.569 0.021 0.608
O 0.452 0.080 0.856
O 0.246 0.882 0.318
O 0.231 0.578 0.476
O 0.765 0.096 0.693
O 0.561 0.540 0.345
O 0.451 0.420 0.154
O 0.082 0.140 0.980
O 0.889 0.916 0.512
O 0.699 0.224 0.446
O 0.770 0.305 0.056
O 0.636 0.111 0.228
O 0.879 0.381 0.288
O 0.725 0.446 0.535
O 0.568 0.234 0.978
O 0.600 0.897 0.140
O 0.092 0.452 0.353
Rb has 8 O at 2.74–3.07 Å; K has 6 or 8 O at 2.61–3.02 Å; V has 4 O at 1.63–1.80 Å; Ag has 6 O at 2.33–2.54 Å.
By those neighbours, the Rb polyhedra share edges with one another and form isolated groups; the K polyhedra share edges with one another and form isolated groups and chains; the V polyhedra share corners with one another and form chains; the Ag polyhedra share edges with one another and form isolated groups. All the bonds between cations and anions together form a three-dimensional network.

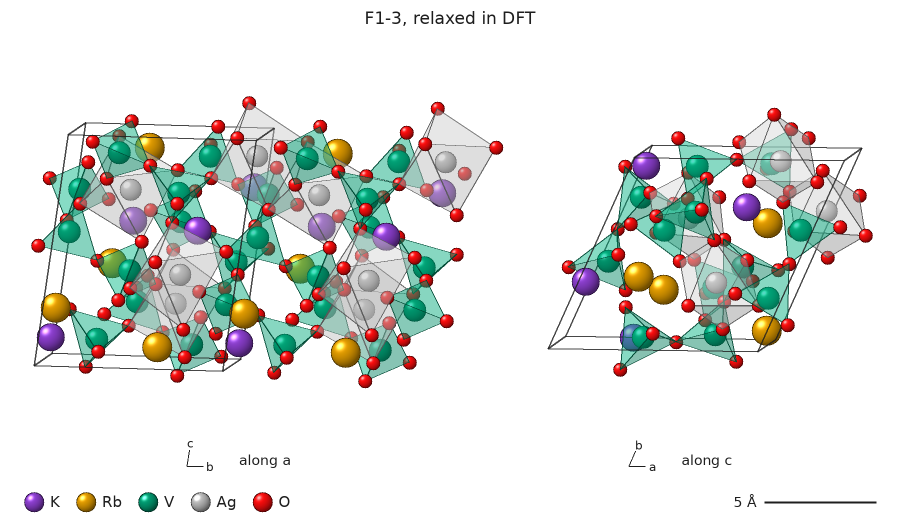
F1-3, relaxed in DFT, seen along a (left) and along c (right), with its conventional cell outlined. Polyhedra are drawn round V and Ag, and the bonds of K and Rb are left out.

Volume 15.62 Å³/atom. Energy +1.5 meV/atom above DFT's lowest, where the learned potential had +1.2 above its own lowest of these.
On the final k-mesh, 3×3×2, the largest force is 0.035 eV/Å.
The gap is 2.18 eV, and the smallest direct one 2.19 eV.
The valence top lies at k = (-0.333, 0.333, 0.500) in the calculated cell's axes, and is 66% Ag d, 23% O p and 8% V d. Its inverse masses along x, y and z are 0.06, 0.03 and 0.05 per electron mass.
The conduction bottom lies at k = (0.000, 0.000, 0.000) in the calculated cell's axes, and is 82% V d and 13% O p. Its inverse masses along x, y and z are 0.17, 0.15 and 0.32 per electron mass.
The relaxation and the bands in r²SCAN+rVV10 took 319.35 CPU core-hours.
In our DFT code, on that code's own k-mesh, r²SCAN without rVV10 gives a gap of 2.18 eV and the hybrid with 26.7% exact exchange 4.45 eV. That share is 1/ε∞, with ε∞ = 3.75 from r²SCAN's linear response for F1-1. Adding the shift gives 4.45 eV.
The density of states per eV and atom, smeared by 0.1 eV, against the energy in eV from the valence top. An orbital's share counts only what lies in the atoms' spheres. Energies with no states are left out. Columns: total, O p, V d, Ag d.
-5.4: 0.35 0.19 0.09 0.00
-5.2: 1.31 0.74 0.30 0.00
-5.0: 0.58 0.31 0.12 0.00
-4.8: 0.53 0.26 0.10 0.01
-4.6: 0.96 0.48 0.18 0.03
-4.4: 1.14 0.57 0.22 0.04
-4.2: 1.05 0.53 0.19 0.05
-4.0: 1.09 0.56 0.18 0.05
-3.8: 1.12 0.59 0.17 0.04
-3.6: 1.04 0.56 0.14 0.04
-3.4: 0.94 0.52 0.11 0.04
-3.2: 0.82 0.47 0.07 0.04
-3.0: 0.90 0.53 0.07 0.04
-2.8: 0.88 0.54 0.05 0.04
-2.6: 0.84 0.52 0.04 0.04
-2.4: 0.69 0.43 0.03 0.04
-2.2: 0.89 0.54 0.03 0.08
-2.0: 0.94 0.58 0.02 0.09
-1.8: 0.91 0.58 0.02 0.09
-1.6: 0.85 0.55 0.01 0.08
-1.4: 0.54 0.19 0.01 0.24
-1.2: 0.83 0.17 0.02 0.52
-1.0: 0.62 0.15 0.01 0.37
-0.8: 0.18 0.05 0.00 0.10
-0.6: 0.11 0.02 0.01 0.07
-0.4: 0.45 0.08 0.04 0.28
-0.2: 0.38 0.08 0.03 0.23
0.0: 0.37 0.08 0.03 0.22
0.2: 0.02 0.01 0.00 0.01
2.0: 0.02 0.00 0.01 0.00
2.2: 0.33 0.05 0.22 0.00
2.4: 0.73 0.12 0.48 0.01
2.6: 0.64 0.10 0.43 0.01
2.8: 0.45 0.07 0.31 0.00
3.0: 0.79 0.13 0.52 0.01
3.2: 0.84 0.15 0.56 0.01
3.4: 0.27 0.05 0.18 0.00
3.6: 0.36 0.07 0.24 0.00
3.8: 0.56 0.10 0.36 0.00
4.0: 0.57 0.10 0.35 0.00
4.2: 0.48 0.08 0.27 0.00
4.4: 0.37 0.06 0.19 0.00
4.6: 0.48 0.09 0.24 0.00
4.8: 0.51 0.10 0.26 0.00
5.0: 0.68 0.15 0.35 0.00
5.2: 1.26 0.30 0.66 0.01
5.4: 0.68 0.17 0.35 0.00
5.6: 0.10 0.02 0.04 0.00
5.8: 0.13 0.03 0.03 0.00
6.0: 0.09 0.02 0.01 0.00

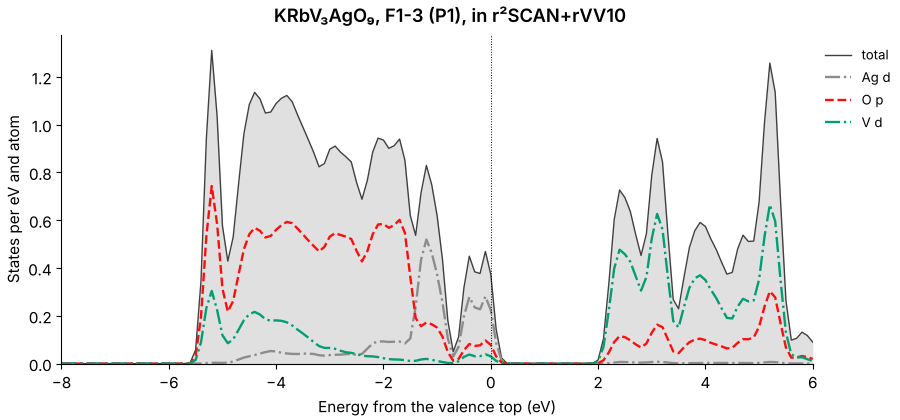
Density of states of F1-3, smeared by 0.1 eV. The gap on the k-mesh is 2.18 eV. The valence top has most weight on Ag d, and the conduction bottom on V d. No bands along a path were calculated for this cell of 60 atoms.

F1-SQS, a special quasirandom structure of polymorph F1, has 60 atoms in the cell that was calculated.
Relaxed:
P1; a 10.096, b 10.122, c 11.085, α 73.0, β 73.7, γ 64.2
K 0.652 0.382 0.746
K 0.269 0.373 0.918
K 0.387 0.270 0.424
K 0.691 0.024 0.911
Rb 0.727 0.655 0.070
Rb 0.631 0.750 0.580
Rb 0.009 0.261 0.603
Rb 0.990 0.677 0.397
V 0.093 0.718 0.040
V 0.949 0.589 0.766
V 0.299 0.560 0.600
V 0.073 0.379 0.227
V 0.402 0.070 0.737
V 0.283 0.888 0.457
V 0.570 0.963 0.263
V 0.412 0.736 0.899
V 0.719 0.425 0.380
V 0.566 0.308 0.113
V 0.909 0.279 0.975
V 0.730 0.092 0.544
Ag 0.022 0.897 0.742
Ag 0.351 0.659 0.245
Ag 0.987 0.024 0.259
Ag 0.290 0.014 0.090
O 0.961 0.837 0.954
O 0.820 0.749 0.800
O 0.423 0.407 0.667
O 0.202 0.236 0.167
O 0.057 0.551 0.111
O 0.127 0.610 0.715
O 0.963 0.438 0.905
O 0.268 0.664 0.933
O 0.099 0.794 0.149
O 0.908 0.550 0.651
O 0.887 0.215 0.866
O 0.421 0.780 0.029
O 0.262 0.210 0.680
O 0.135 0.981 0.554
O 0.721 0.820 0.300
O 0.574 0.612 0.849
O 0.372 0.899 0.773
O 0.419 0.972 0.401
O 0.367 0.709 0.553
O 0.569 0.044 0.614
O 0.420 0.097 0.870
O 0.228 0.872 0.336
O 0.271 0.539 0.469
O 0.799 0.105 0.657
O 0.585 0.567 0.313
O 0.422 0.440 0.179
O 0.035 0.141 0.059
O 0.859 0.969 0.457
O 0.665 0.266 0.438
O 0.732 0.347 0.077
O 0.599 0.134 0.228
O 0.890 0.373 0.265
O 0.747 0.470 0.499
O 0.533 0.291 0.983
O 0.530 0.942 0.137
O 0.117 0.383 0.358
Rb has 6 to 8 O at 2.71–3.15 Å; K has 6 or 8 O at 2.59–3.00 Å; V has 4 O at 1.63–1.82 Å; Ag has 3 to 6 O at 2.21–2.72 Å (uncounted ones from 2.70).
By those neighbours, the Rb polyhedra share edges with one another and form isolated groups; the K polyhedra share edges with one another and form isolated groups; the V polyhedra share corners with one another and form chains; the Ag polyhedra share edges with one another and form isolated groups. All the bonds between cations and anions together form a three-dimensional network.
Volume 16.00 Å³/atom. Energy +27.7 meV/atom above DFT's lowest, where the learned potential had +24.6 above its own lowest of these.
On the final k-mesh, 3×3×3, the largest force is 0.035 eV/Å.
The gap is 2.21 eV, and the smallest direct one 2.23 eV.
The valence top lies at k = (0.333, 0.000, 0.000) in the calculated cell's axes, and is 64% Ag d, 25% O p and 8% V d. Its inverse masses along x, y and z are 0.06, 0.09 and 0.18 per electron mass.
The conduction bottom lies at k = (0.000, 0.333, 0.333) in the calculated cell's axes, and is 81% V d and 14% O p. Its inverse masses along x, y and z are 0.05, 0.06 and 0.07 per electron mass.
The relaxation and the bands in r²SCAN+rVV10 took 217.98 CPU core-hours.
In our DFT code, on that code's own k-mesh, r²SCAN without rVV10 gives a gap of 2.21 eV and the hybrid with 26.7% exact exchange 4.49 eV. That share is 1/ε∞, with ε∞ = 3.75 from r²SCAN's linear response for F1-1. Adding the shift gives 4.49 eV.

F2-1, one ordering of polymorph F2, has 60 atoms in the cell that was calculated.
Relaxed:
P1; a 8.426, b 10.571, c 11.787, α 102.9, β 96.9, γ 110.8
K 0.502 0.938 0.340
K 0.611 0.562 0.189
K 0.835 0.292 0.321
K 0.274 0.209 0.150
Rb 0.708 0.262 0.676
Rb 0.968 0.885 0.165
Rb 0.593 0.654 0.819
Rb 0.251 0.310 0.821
V 0.638 0.997 0.066
V 0.277 0.122 0.461
V 0.925 0.077 0.533
V 0.572 0.218 0.955
V 0.302 0.656 0.060
V 0.930 0.785 0.449
V 0.597 0.753 0.541
V 0.251 0.877 0.946
V 0.966 0.317 0.043
V 0.611 0.457 0.463
V 0.272 0.419 0.548
V 0.911 0.549 0.946
Ag 0.901 0.990 0.829
Ag 0.342 0.927 0.665
Ag 0.177 0.601 0.334
Ag 0.039 0.608 0.666
O 0.750 0.189 0.059
O 0.451 0.050 0.000
O 0.768 0.882 0.481
O 0.432 0.320 0.511
O 0.935 0.110 0.678
O 0.475 0.150 0.812
O 0.732 0.021 0.204
O 0.286 0.082 0.320
O 0.796 0.142 0.475
O 0.792 0.615 0.020
O 0.734 0.921 0.977
O 0.789 0.447 0.527
O 0.424 0.847 0.058
O 0.123 0.716 0.993
O 0.493 0.564 0.554
O 0.052 0.976 0.447
O 0.666 0.840 0.684
O 0.252 0.811 0.805
O 0.355 0.673 0.204
O 0.959 0.701 0.321
O 0.418 0.771 0.487
O 0.483 0.320 0.019
O 0.420 0.583 0.993
O 0.395 0.057 0.533
O 0.090 0.490 0.010
O 0.788 0.353 0.942
O 0.145 0.223 0.536
O 0.710 0.645 0.448
O 0.241 0.490 0.679
O 0.861 0.542 0.805
O 0.067 0.371 0.185
O 0.565 0.375 0.320
O 0.151 0.443 0.443
O 0.106 0.950 0.955
O 0.044 0.209 0.970
O 0.056 0.776 0.562
Rb has 7 or 8 O at 2.73–3.19 Å; K has 7 or 8 O at 2.60–3.17 Å; V has 5 O at 1.63–2.01 Å, not counting any longer bonds; Ag has 5 O at 2.26–2.66 Å.
By those neighbours, the Rb polyhedra share corners and edges with one another and form chains; the K polyhedra share corners and edges with one another and form sheets; the V polyhedra share corners and edges with one another and form chains; the Ag polyhedra share corners and edges with one another and form isolated groups. All the bonds between cations and anions together form a three-dimensional network.
Volume 15.56 Å³/atom. Energy +22.9 meV/atom above DFT's lowest, where the learned potential had +10.9 above its own lowest of these.
On the final k-mesh, 3×3×2, the largest force is 0.041 eV/Å.
The gap is 2.16 eV, and the smallest direct one 2.16 eV.
The valence top lies at k = (0.333, 0.333, 0.000) in the calculated cell's axes, and is 63% Ag d, 26% O p and 8% V d. Its inverse masses along x, y and z are 0.02, 0.04 and 0.02 per electron mass.
The conduction bottom lies at k = (0.333, 0.000, 0.500) in the calculated cell's axes, and is 84% V d and 11% O p. Its inverse masses along x, y and z are 0.15, 0.18 and 0.08 per electron mass.
The relaxation and the bands in r²SCAN+rVV10 took 12001 s on 60 CPU cores (AMD EPYC).
In our DFT code, on that code's own k-mesh, r²SCAN without rVV10 gives a gap of 2.15 eV and the hybrid with 26.7% exact exchange 4.49 eV. That share is 1/ε∞, with ε∞ = 3.75 from r²SCAN's linear response for F1-1, since this one's own ε∞ wasn't calculated. Adding the shift gives 4.49 eV.

F2-35, an ordering of polymorph F2, has 60 atoms in the cell that was calculated.
Relaxed:
P1; a 8.642, b 10.636, c 11.736, α 101.8, β 97.9, γ 111.8
Rb 0.612 0.560 0.167
K 0.841 0.269 0.352
K 0.276 0.227 0.161
Rb 0.586 0.645 0.833
K 0.928 0.988 0.848
Rb 0.375 0.934 0.655
K 0.166 0.623 0.320
Rb 0.052 0.577 0.684
V 0.623 0.990 0.059
V 0.257 0.112 0.433
V 0.959 0.084 0.560
V 0.580 0.221 0.946
V 0.294 0.657 0.047
V 0.941 0.786 0.449
V 0.614 0.747 0.545
V 0.240 0.883 0.941
V 0.961 0.330 0.067
V 0.602 0.448 0.447
V 0.275 0.410 0.541
V 0.904 0.555 0.962
Ag 0.537 0.942 0.354
Ag 0.674 0.260 0.647
Ag 0.968 0.877 0.153
Ag 0.233 0.331 0.846
O 0.745 0.177 0.048
O 0.457 0.031 0.952
O 0.827 0.887 0.538
O 0.384 0.309 0.446
O 0.030 0.149 0.706
O 0.582 0.196 0.803
O 0.632 0.022 0.204
O 0.192 0.043 0.288
O 0.792 0.119 0.516
O 0.821 0.662 0.021
O 0.761 0.924 0.026
O 0.738 0.407 0.529
O 0.418 0.820 0.999
O 0.119 0.695 0.954
O 0.491 0.554 0.541
O 0.095 0.982 0.491
O 0.629 0.818 0.687
O 0.145 0.858 0.802
O 0.392 0.717 0.190
O 0.930 0.751 0.304
O 0.473 0.784 0.465
O 0.436 0.283 0.976
O 0.367 0.547 0.978
O 0.429 0.086 0.484
O 0.081 0.522 0.060
O 0.782 0.394 0.013
O 0.121 0.213 0.500
O 0.725 0.641 0.452
O 0.285 0.442 0.687
O 0.814 0.490 0.818
O 0.050 0.350 0.206
O 0.595 0.379 0.305
O 0.145 0.469 0.481
O 0.153 0.967 0.027
O 0.052 0.253 0.979
O 0.070 0.726 0.510
K has 6 or 7 O at 2.61–3.10 Å (uncounted ones from 3.19); Rb has 7 or 8 O at 2.72–3.26 Å (uncounted ones from 3.27); V has 5 O at 1.63–2.01 Å, not counting any longer bonds; Ag has 5 O at 2.21–2.56 Å.
By those neighbours, the K polyhedra share corners and edges with one another and form chains; the Rb polyhedra share corners and edges with one another and form chains; the V polyhedra share corners and edges with one another and form chains; the Ag polyhedra share edges with one another and form isolated groups. All the bonds between cations and anions together form a three-dimensional network.
Volume 15.89 Å³/atom. Energy +24.4 meV/atom above DFT's lowest, where the learned potential had +12.8 above its own lowest of these.
On the final k-mesh, 3×3×2, the largest force is 0.030 eV/Å.
The gap is 2.20 eV, and the smallest direct one 2.21 eV.
The valence top lies at k = (0.000, 0.333, 0.500) in the calculated cell's axes, and is 60% Ag d, 27% O p and 10% V d. Its inverse masses along x, y and z are 0.09, 0.14 and 0.22 per electron mass.
The conduction bottom lies at k = (0.333, 0.333, 0.500) in the calculated cell's axes, and is 84% V d and 11% O p. Its inverse masses along x, y and z are 0.14, 0.28 and 0.22 per electron mass.
The relaxation and the bands in r²SCAN+rVV10 took 3551 s on 60 CPU cores (AMD EPYC), not counting earlier runs of it.
In our DFT code, on that code's own k-mesh, r²SCAN without rVV10 gives a gap of 2.18 eV and the hybrid with 26.7% exact exchange 4.49 eV. That share is 1/ε∞, with ε∞ = 3.75 from r²SCAN's linear response for F1-1, since this one's own ε∞ wasn't calculated. Adding the shift gives 4.51 eV.
